# Phonon polaritons: Zn4HI7, polymorph S24

The nominal charges in Zn4HI7 are Zn +2, H -1 and I -1.

The modes are from r²SCAN+rVV10, and the response to a field from r²SCAN, in our DFT code.

Light and a polar vibration of the same frequency mix into a phonon polariton. Its wave vector is k = 2πν√ε(ν), where ε(ν) is ε∞ plus each mode's S/(ν₀² − ν²). The strengths S follow from the Born charges and the modes, and are printed in the log of the infrared spectrum.

With ε∞ of 3.897, 4.045 and 3.722 along x, y and z, and without damping, these give the following. A dash marks a negative permittivity, at which no wave travels. Only the diagonal is used, which is approximate in a crystal of this low symmetry.

| cm⁻¹ | ε xx | ε yy | ε zz | k/2π along x, y, z's fields (cm⁻¹) |
| --- | --- | --- | --- | --- |
| 30.4 | 5.79 | 33.13 | 4.69 | 73 175 66 |
| 60.4 | -44.84 | 7.72 | -22.18 | – 168 – |
| 90.4 | 5.61 | 4.98 | 4.63 | 214 202 194 |
| 120.4 | 6.78 | 7.49 | 5.06 | 313 329 271 |
| 150.4 | 16.80 | 18.09 | 5.83 | 617 640 363 |
| 180.4 | -1.54 | -0.47 | 12.67 | – – 642 |
| 210.4 | 1.92 | 1.43 | 1.84 | 291 252 285 |
| 240.4 | 2.95 | 2.73 | 2.93 | 413 397 411 |
| 270.4 | 3.34 | 3.20 | 3.27 | 494 483 489 |
| 300.4 | 3.55 | 3.44 | 3.45 | 566 557 558 |
| 330.4 | 3.70 | 3.59 | 3.56 | 636 626 623 |
| 360.4 | 3.82 | 3.70 | 3.64 | 705 693 687 |
| 390.4 | 3.95 | 3.77 | 3.72 | 776 758 753 |
| 420.4 | 4.16 | 3.83 | 3.83 | 857 823 823 |
| 450.4 | 4.96 | 3.87 | 4.23 | 1003 886 926 |
| 480.4 | 2.32 | 3.91 | 2.95 | 732 950 825 |
| 510.4 | 3.36 | 3.94 | 3.46 | 935 1013 949 |
| 540.4 | 3.56 | 3.97 | 3.56 | 1020 1077 1020 |
| 570.4 | 3.65 | 3.99 | 3.61 | 1090 1140 1084 |
| 600.4 | 3.71 | 4.02 | 3.64 | 1156 1204 1145 |
| 630.4 | 3.74 | 4.05 | 3.66 | 1220 1268 1206 |
| 660.4 | 3.77 | 4.08 | 3.68 | 1282 1333 1266 |
| 690.4 | 3.79 | 4.11 | 3.69 | 1344 1400 1326 |
| 720.4 | 3.81 | 4.17 | 3.70 | 1406 1471 1385 |
| 750.4 | 3.82 | 4.27 | 3.71 | 1467 1551 1445 |
| 780.4 | 3.83 | 4.56 | 3.71 | 1528 1667 1504 |
| 810.4 | 3.84 | 15.97 | 3.72 | 1589 3239 1563 |
| 840.4 | 3.85 | 3.36 | 3.73 | 1650 1540 1622 |
| 870.4 | 3.86 | 3.69 | 3.73 | 1710 1672 1682 |
| 900.4 | 3.87 | 3.80 | 3.74 | 1771 1755 1741 |
| 930.4 | 3.88 | 3.85 | 3.74 | 1832 1826 1800 |
| 960.4 | 3.88 | 3.89 | 3.75 | 1892 1893 1859 |
| 990.4 | 3.89 | 3.91 | 3.75 | 1953 1958 1918 |
| 1020.4 | 3.89 | 3.93 | 3.75 | 2013 2022 1977 |
| 1050.4 | 3.90 | 3.94 | 3.76 | 2074 2085 2037 |
| 1080.4 | 3.90 | 3.95 | 3.76 | 2134 2147 2096 |
| 1110.4 | 3.91 | 3.96 | 3.77 | 2195 2209 2155 |
| 1140.4 | 3.91 | 3.97 | 3.77 | 2255 2271 2215 |
| 1170.4 | 3.92 | 3.97 | 3.78 | 2316 2333 2274 |
| 1200.4 | 3.92 | 3.98 | 3.78 | 2377 2394 2334 |
| 1230.4 | 3.93 | 3.98 | 3.79 | 2438 2456 2394 |
| 1260.4 | 3.93 | 3.99 | 3.79 | 2499 2517 2454 |
| 1290.4 | 3.94 | 3.99 | 3.80 | 2560 2578 2515 |
| 1320.4 | 3.94 | 3.99 | 3.80 | 2622 2639 2575 |
| 1350.4 | 3.95 | 4.00 | 3.81 | 2684 2700 2637 |
| 1380.4 | 3.96 | 4.00 | 3.82 | 2746 2761 2698 |
| 1410.4 | 3.96 | 4.00 | 3.83 | 2808 2821 2760 |
| 1440.4 | 3.97 | 4.00 | 3.84 | 2871 2882 2823 |
| 1470.4 | 3.98 | 4.01 | 3.86 | 2935 2943 2887 |
| 1500.4 | 4.00 | 4.01 | 3.87 | 3000 3004 2953 |
| 1530.4 | 4.01 | 4.01 | 3.89 | 3066 3065 3020 |
| 1560.4 | 4.04 | 4.01 | 3.92 | 3135 3125 3091 |
| 1590.4 | 4.07 | 4.01 | 3.96 | 3207 3186 3165 |
| 1620.4 | 4.11 | 4.01 | 4.02 | 3285 3247 3248 |
| 1650.4 | 4.18 | 4.02 | 4.11 | 3373 3307 3345 |
| 1680.4 | 4.31 | 4.02 | 4.28 | 3487 3368 3475 |
| 1710.4 | 4.63 | 4.02 | 4.70 | 3679 3428 3709 |
| 1740.4 | 7.05 | 4.02 | 7.91 | 4620 3489 4894 |
| 1770.4 | 2.50 | 4.02 | 1.88 | 2798 3550 2428 |
| 1800.4 | 3.32 | 4.02 | 2.97 | 3280 3610 3102 |
| 1830.4 | 3.53 | 4.02 | 3.25 | 3439 3671 3299 |
| 1860.4 | 3.63 | 4.02 | 3.38 | 3544 3731 3419 |
| 1890.4 | 3.68 | 4.02 | 3.45 | 3629 3792 3512 |
| 1920.4 | 3.72 | 4.02 | 3.50 | 3704 3852 3592 |
| 1950.4 | 3.75 | 4.02 | 3.53 | 3775 3913 3666 |
| 1980.4 | 3.77 | 4.03 | 3.56 | 3843 3973 3735 |
| 2010.4 | 3.78 | 4.03 | 3.58 | 3909 4034 3802 |
| 2040.4 | 3.79 | 4.03 | 3.59 | 3973 4094 3867 |
| 2070.4 | 3.80 | 4.03 | 3.60 | 4037 4155 3931 |
| 2100.4 | 3.81 | 4.03 | 3.62 | 4100 4215 3994 |
| 2130.4 | 3.82 | 4.03 | 3.62 | 4162 4276 4055 |
| 2160.4 | 3.82 | 4.03 | 3.63 | 4224 4336 4117 |
| 2190.4 | 3.83 | 4.03 | 3.64 | 4285 4397 4178 |

Where some of the whole tensor's principal values are negative and others positive the crystal is hyperbolic, and guides light on cones. These are the ranges over which the number of negative values stays the same, leaving out those narrower than 3 cm⁻¹:

| From (cm⁻¹) | To (cm⁻¹) | Signs |
| --- | --- | --- |
| 157 | 160 | two negative |
| 160 | 164 | one principal value negative |
| 172 | 178 | one principal value negative |
| 183 | 188 | one principal value negative |
| 195 | 200 | one principal value negative |
| 467 | 475 | one principal value negative |
| 812 | 816 | one principal value negative |
| 1750 | 1767 | one principal value negative |

A flat face binds a surface polariton near where ε rises through −1, and a small sphere resonates where it rises through −2. Taking each axis as if it were isotropic, and leaving out crossings that lie within 1 cm⁻¹ of a mode with strength along that axis:

| Axis | ε = −1 (cm⁻¹) | ε = −2 (cm⁻¹) |
| --- | --- | --- |
| x | 165, 170, 181, 194, 471, 1755 | 164, 180, 193, 470, 1754 |
| y | 160, 169, 179, 193, 202, 816 | 160, 169, 177, 192, 201, 815 |
| z | 170, 195, 469, 1758 | 187, 193, 469, 1756 |

With a break of under 0.5 cm⁻¹ taken as none, the widest band in which ε is under −1 is 156.0–165.0 cm⁻¹ along x, 170.0–179.3 cm⁻¹ along y and 1749.6–1757.7 cm⁻¹ along z. Such a band can end within 1 cm⁻¹ of a mode, and so at a crossing that the table leaves out.

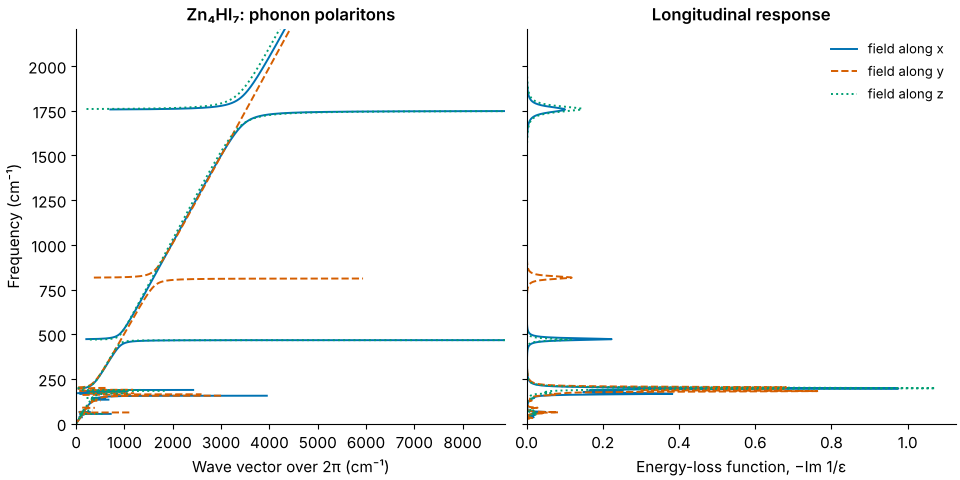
Left: the dispersion of light in polymorph S24 of Zn4HI7, without damping, for a field along each Cartesian axis. No wave travels where a curve is missing. Right: the energy-loss function with the assumed widths, which peaks at the longitudinal frequencies.

The widest ranges over which it is hyperbolic without a break, on a grid with steps of 0.37 cm⁻¹, are 156–182, 1750–1767 and 191–203 cm⁻¹.
